# The melt: density, structure, diffusion, conductivity and viscosity: Al5Bi2Cl21, polymorph F1

The nominal charges in Al5Bi2Cl21 are Al +3, Bi +3 and Cl -1.

Classical molecular dynamics of the melt in a learned interatomic potential, with diffusion from mean squared displacements and viscosity from the Green–Kubo relation. A melt has no memory of a polymorph, so this holds for the composition. The box holds 224 atoms for 82 ps, so the melt cannot part into two liquids or lose a gas as a real one might, and diffusion in so small a box is somewhat too slow. The nuclei are classical, and the potential has no explicit electrons.

A box of 224 atoms was melted at 1075 K and drawn out into a cube. Copies were run at 1.05, 1.2 and 1.35 times 530 K, from which a slab of polymorph F1 showed signs of melting beside its melt in the runs on the crystal. The melting point may lie well below that. Each settled for 12 ps and was measured for 20 ps at zero pressure, and then ran for 50 ps at its mean volume with a weak thermostat. The time step was 3 fs.

A run is left out if it swelled to over 2.5 times the volume of the crystal at rest, as when something boils off, or if its volume drifted steadily by over 6% from the first three tenths of the measured stretch to the last three. So is any run hotter than one that swelled.

| T (K) | Volume over the crystal's | Drift (%) | Kept |
| --- | --- | --- | --- |
| 560 | 1.58 ± 0.01 | -1.5 | yes |
| 640 | 1.75 ± 0.02 | 0.4 | yes |
| 720 | 1.72 ± 0.06 | 8.9 | no |

## Density and heat capacity

The enthalpy is measured from the crystal at rest, whose volume is 24.46 Å³ per atom. Errors are from five blocks, and are doubled, since a melt's blocks are correlated. The density is 1.66054 × 46.333/V, where 46.333 is the mean atomic mass.

| T set (K) | T found (K) | Enthalpy (meV/atom) | V (Å³/atom) | Density (g/cm³) |
| --- | --- | --- | --- | --- |
| 560 | 573 | 203.2 ± 4.7 | 38.61 ± 0.31 | 1.993 ± 0.016 |
| 640 | 652 | 231.1 ± 5.1 | 42.73 ± 0.40 | 1.801 ± 0.017 |

A melt that is still settling, or boiling, shows a drift. These are successive tenths of each measured stretch, as the enthalpy and V.

| Tenth | 560 K | 640 K |
| --- | --- | --- |
| 1 | 197.8, 38.69 | 232.9, 42.09 |
| 2 | 199.4, 38.66 | 227.7, 42.72 |
| 3 | 197.2, 39.47 | 237.8, 43.45 |
| 4 | 207.6, 38.86 | 237.3, 43.15 |
| 5 | 204.6, 38.28 | 240.4, 42.15 |
| 6 | 211.1, 38.29 | 231.2, 42.35 |
| 7 | 207.5, 38.84 | 229.5, 42.65 |
| 8 | 211.6, 38.34 | 227.0, 43.52 |
| 9 | 199.5, 38.14 | 216.2, 42.78 |
| 10 | 196.1, 38.54 | 230.7, 42.43 |

A straight line's slope is Σ (T − T̄) y / Σ (T − T̄)², with the temperatures found, and its error is from the points' errors or their scatter, whichever is larger. With y = ln V the expansion is 4.00/3120 = 1282 ± 158 × 10⁻⁶/K, and with y the enthalpy the heat capacity is 1099/3120 = 0.3523 meV/K per atom, or 4.09 ± 1.02 k.

## Structure

g(r) is the density of one element's atoms at a distance r from another's, over their mean density. It was gathered in steps of 0.05 Å, and is printed in steps of 0.1 Å from the first that isn't empty.

At 560 K:

| r (Å) | Al–Al | Al–Cl | Al–Bi | Cl–Cl | Cl–Bi | Bi–Bi |
| --- | --- | --- | --- | --- | --- | --- |
| 1.95 | 0 | 0.98 | 0 | 0 | 0 | 0 |
| 2.05 | 0 | 11.13 | 0 | 0 | 0 | 0 |
| 2.15 | 0 | 12.02 | 0 | 0 | 0 | 0 |
| 2.25 | 0 | 6.97 | 0 | 0 | 0.30 | 0 |
| 2.35 | 0 | 2.99 | 0 | 0 | 4.18 | 0 |
| 2.45 | 0 | 0.76 | 0 | 0 | 5.81 | 0 |
| 2.55 | 0 | 0.17 | 0 | 0 | 2.71 | 0 |
| 2.65 | 0 | 0.04 | 0 | 0 | 2.65 | 0 |
| 2.75 | 0.01 | 0.02 | 0 | 0 | 2.62 | 0 |
| 2.85 | 0.04 | 0.01 | 0 | 0.01 | 2.48 | 0 |
| 2.95 | 0.33 | 0.02 | 0 | 0.05 | 2.09 | 0 |
| 3.05 | 1.09 | 0.03 | 0 | 0.22 | 1.74 | 0 |
| 3.15 | 1.66 | 0.02 | 0 | 0.66 | 1.54 | 0 |
| 3.25 | 1.11 | 0.04 | 0.06 | 1.39 | 1.35 | 0 |
| 3.35 | 0.56 | 0.08 | 0.20 | 2.34 | 1.14 | 0 |
| 3.45 | 0.40 | 0.10 | 0.37 | 3.07 | 0.94 | 0 |
| 3.55 | 0.54 | 0.16 | 1.26 | 3.32 | 0.80 | 0.03 |
| 3.65 | 1.03 | 0.24 | 1.91 | 2.88 | 0.72 | 0.22 |
| 3.75 | 1.19 | 0.35 | 2.15 | 2.18 | 0.57 | 0.30 |
| 3.85 | 1.38 | 0.44 | 2.25 | 1.54 | 0.46 | 0.54 |
| 3.95 | 0.92 | 0.52 | 2.19 | 1.21 | 0.49 | 0.95 |
| 4.05 | 0.76 | 0.61 | 1.85 | 1.03 | 0.39 | 1.09 |
| 4.15 | 0.41 | 0.78 | 1.71 | 0.94 | 0.51 | 1.40 |
| 4.25 | 0.21 | 0.86 | 1.52 | 0.85 | 0.46 | 1.22 |
| 4.35 | 0.11 | 0.97 | 1.36 | 0.80 | 0.51 | 1.12 |
| 4.45 | 0.08 | 1.04 | 1.40 | 0.76 | 0.59 | 1.09 |
| 4.55 | 0.13 | 1.09 | 1.08 | 0.71 | 0.63 | 0.88 |
| 4.65 | 0.18 | 1.09 | 1.07 | 0.69 | 0.73 | 1.21 |
| 4.75 | 0.24 | 1.11 | 0.97 | 0.67 | 0.81 | 1.09 |
| 4.85 | 0.30 | 1.07 | 0.81 | 0.67 | 0.86 | 0.88 |
| 4.95 | 0.39 | 1.07 | 0.74 | 0.66 | 0.93 | 0.88 |
| 5.05 | 0.47 | 1.13 | 0.75 | 0.66 | 0.97 | 0.68 |
| 5.15 | 0.55 | 1.15 | 0.69 | 0.70 | 1.09 | 0.84 |
| 5.25 | 0.65 | 1.22 | 0.58 | 0.73 | 1.10 | 0.94 |
| 5.35 | 0.68 | 1.30 | 0.59 | 0.78 | 1.19 | 0.68 |
| 5.45 | 0.82 | 1.32 | 0.62 | 0.82 | 1.18 | 0.63 |
| 5.55 | 0.83 | 1.24 | 0.61 | 0.86 | 1.18 | 0.47 |
| 5.65 | 0.97 | 1.17 | 0.64 | 0.89 | 1.25 | 0.64 |
| 5.75 | 1.08 | 1.09 | 0.65 | 0.92 | 1.25 | 0.47 |
| 5.85 | 1.14 | 0.99 | 0.70 | 0.95 | 1.26 | 0.63 |
| 5.95 | 1.14 | 0.94 | 0.83 | 0.98 | 1.20 | 0.68 |

At 640 K:

| r (Å) | Al–Al | Al–Cl | Al–Bi | Cl–Cl | Cl–Bi | Bi–Bi |
| --- | --- | --- | --- | --- | --- | --- |
| 1.85 | 0 | 0.01 | 0 | 0 | 0 | 0 |
| 1.95 | 0 | 1.36 | 0 | 0 | 0 | 0 |
| 2.05 | 0 | 11.89 | 0 | 0 | 0 | 0 |
| 2.15 | 0 | 12.91 | 0 | 0 | 0 | 0 |
| 2.25 | 0 | 7.44 | 0 | 0 | 0.38 | 0 |
| 2.35 | 0 | 3.59 | 0 | 0 | 4.88 | 0 |
| 2.45 | 0 | 1.10 | 0 | 0 | 7.32 | 0 |
| 2.55 | 0 | 0.28 | 0 | 0 | 3.19 | 0 |
| 2.65 | 0 | 0.08 | 0 | 0 | 2.44 | 0 |
| 2.75 | 0 | 0.03 | 0 | 0 | 2.27 | 0 |
| 2.85 | 0.15 | 0.03 | 0 | 0.02 | 2.07 | 0 |
| 2.95 | 0.50 | 0.02 | 0 | 0.07 | 1.81 | 0 |
| 3.05 | 1.66 | 0.02 | 0 | 0.31 | 1.65 | 0 |
| 3.15 | 2.49 | 0.02 | 0.02 | 0.77 | 1.38 | 0 |
| 3.25 | 1.95 | 0.05 | 0.07 | 1.49 | 1.33 | 0 |
| 3.35 | 0.90 | 0.08 | 0.15 | 2.29 | 1.09 | 0 |
| 3.45 | 0.48 | 0.11 | 0.53 | 3.03 | 0.92 | 0 |
| 3.55 | 0.50 | 0.17 | 1.00 | 3.28 | 0.91 | 0.11 |
| 3.65 | 0.76 | 0.23 | 1.53 | 2.94 | 0.78 | 0.14 |
| 3.75 | 1.04 | 0.28 | 1.92 | 2.18 | 0.68 | 0.30 |
| 3.85 | 1.08 | 0.38 | 2.10 | 1.62 | 0.53 | 0.79 |
| 3.95 | 0.88 | 0.51 | 1.95 | 1.23 | 0.54 | 0.99 |
| 4.05 | 0.73 | 0.61 | 1.58 | 0.98 | 0.51 | 1.43 |
| 4.15 | 0.42 | 0.71 | 1.49 | 0.91 | 0.58 | 1.49 |
| 4.25 | 0.27 | 0.81 | 1.41 | 0.85 | 0.52 | 1.48 |
| 4.35 | 0.21 | 0.90 | 1.21 | 0.78 | 0.61 | 1.70 |
| 4.45 | 0.14 | 1.02 | 1.23 | 0.76 | 0.63 | 1.11 |
| 4.55 | 0.12 | 1.06 | 1.15 | 0.71 | 0.64 | 1.29 |
| 4.65 | 0.14 | 1.08 | 0.97 | 0.68 | 0.69 | 0.84 |
| 4.75 | 0.19 | 1.11 | 0.85 | 0.69 | 0.77 | 1.27 |
| 4.85 | 0.27 | 1.09 | 0.80 | 0.67 | 0.80 | 0.94 |
| 4.95 | 0.35 | 1.04 | 0.81 | 0.68 | 0.89 | 0.95 |
| 5.05 | 0.41 | 1.09 | 0.71 | 0.69 | 0.92 | 0.94 |
| 5.15 | 0.51 | 1.12 | 0.70 | 0.69 | 1.02 | 0.83 |
| 5.25 | 0.54 | 1.16 | 0.77 | 0.77 | 1.05 | 0.88 |
| 5.35 | 0.62 | 1.18 | 0.68 | 0.77 | 1.17 | 1.03 |
| 5.45 | 0.73 | 1.23 | 0.69 | 0.83 | 1.23 | 0.58 |
| 5.55 | 0.74 | 1.19 | 0.66 | 0.86 | 1.19 | 0.56 |
| 5.65 | 0.83 | 1.15 | 0.65 | 0.89 | 1.25 | 0.50 |
| 5.75 | 1.04 | 1.07 | 0.83 | 0.94 | 1.20 | 0.64 |
| 5.85 | 1.03 | 0.99 | 0.78 | 0.94 | 1.19 | 0.63 |
| 5.95 | 1.09 | 0.95 | 0.89 | 0.96 | 1.21 | 0.72 |

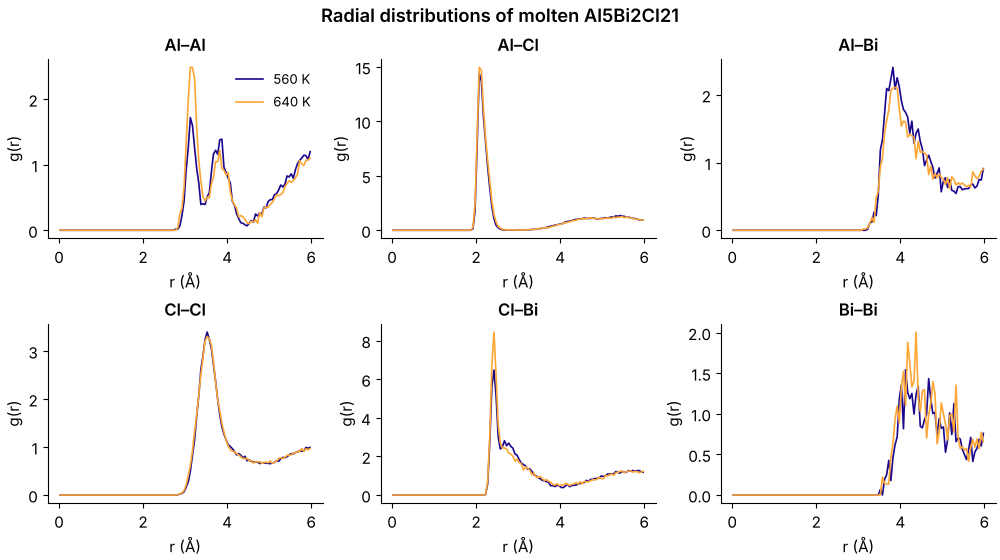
The radial distribution of each pair of elements in molten Al5Bi2Cl21, at 560 and 640 K.

The number of neighbours is the integral of 4πr²ρ g(r) out to the minimum after the first peak, on the finer steps. A peak under 0.8 doesn't count, and a pair is left out unless g(r), smoothed, then falls to under 1 and under 0.6 of the peak within the range gathered.

| T (K) | Pair | Peak (Å) | Height | Minimum (Å) | Of the second round the first | Of the first round the second |
| --- | --- | --- | --- | --- | --- | --- |
| 560 | Al–Al | 3.12 | 1.7 | 3.50 | 0.31 | 0.31 |
| 640 | Al–Al | 3.12 | 2.5 | 3.55 | 0.45 | 0.45 |
| 560 | Al–Cl | 2.08 | 14.4 | 2.90 | 4.00 | 0.95 |
| 640 | Al–Cl | 2.08 | 15.0 | 3.00 | 4.01 | 0.96 |
| 560 | Al–Bi | 3.83 | 2.4 | 5.35 | 1.05 | 2.63 |
| 640 | Al–Bi | 3.88 | 2.1 | 5.60 | 1.00 | 2.50 |
| 560 | Cl–Cl | 3.53 | 3.4 | 5.00 | 9.64 | 9.64 |
| 640 | Cl–Cl | 3.53 | 3.3 | 4.90 | 8.40 | 8.40 |
| 560 | Cl–Bi | 2.43 | 6.5 | 4.05 | 0.63 | 6.57 |
| 640 | Cl–Bi | 2.43 | 8.4 | 4.00 | 0.58 | 6.05 |
| 560 | Bi–Bi | 4.12 | 1.5 | 5.60 | 0.85 | 0.85 |
| 640 | Bi–Bi | 4.17 | 1.9 | 5.65 | 0.89 | 0.89 |

## Diffusion

The mean squared displacement of Al, in Å²:

| Time (ps) | 560 K | 640 K |
| --- | --- | --- |
| 0.1 | 0.12 | 0.14 |
| 0.2 | 0.26 | 0.31 |
| 0.3 | 0.46 | 0.57 |
| 0.4 | 0.66 | 0.84 |
| 0.7 | 1.25 | 1.75 |
| 1.2 | 2.08 | 3.25 |
| 1.9 | 3.02 | 5.16 |
| 3.1 | 4.36 | 7.94 |
| 5.0 | 6.09 | 11.83 |
| 7.5 | 7.99 | 16.61 |
| 10.0 | 9.76 | 21.35 |
| 12.5 | 11.80 | 25.95 |
| 15.0 | 13.30 | 30.99 |
| 17.5 | 15.22 | 35.80 |
| 20.0 | 17.11 | 40.14 |

The mean squared displacement of Cl, in Å²:

| Time (ps) | 560 K | 640 K |
| --- | --- | --- |
| 0.1 | 0.22 | 0.26 |
| 0.2 | 0.52 | 0.63 |
| 0.3 | 0.84 | 1.05 |
| 0.4 | 1.17 | 1.51 |
| 0.7 | 2.10 | 2.91 |
| 1.2 | 3.37 | 5.08 |
| 1.9 | 4.81 | 7.76 |
| 3.1 | 6.76 | 11.57 |
| 5.0 | 9.36 | 16.56 |
| 7.5 | 12.18 | 22.29 |
| 10.0 | 14.52 | 27.32 |
| 12.5 | 16.90 | 32.03 |
| 15.0 | 18.86 | 37.39 |
| 17.5 | 21.35 | 42.45 |
| 20.0 | 23.42 | 47.04 |

The mean squared displacement of Bi, in Å²:

| Time (ps) | 560 K | 640 K |
| --- | --- | --- |
| 0.1 | 0.05 | 0.06 |
| 0.2 | 0.18 | 0.20 |
| 0.3 | 0.32 | 0.37 |
| 0.4 | 0.47 | 0.56 |
| 0.7 | 0.93 | 1.16 |
| 1.2 | 1.55 | 2.16 |
| 1.9 | 2.19 | 3.43 |
| 3.1 | 3.02 | 5.29 |
| 5.0 | 4.34 | 7.68 |
| 7.5 | 5.91 | 10.87 |
| 10.0 | 7.51 | 13.74 |
| 12.5 | 9.10 | 17.68 |
| 15.0 | 10.69 | 21.90 |
| 17.5 | 12.74 | 26.22 |
| 20.0 | 14.06 | 30.66 |

D is a sixth of the slope between a tenth and four tenths of the run, with an error from resampling the atoms. The table has it in 10⁻⁵ cm²/s, which is a tenth of an Å²/ps.

| Element | 560 K | 640 K |
| --- | --- | --- |
| Al | 1.21 ± 0.15 | 3.16 ± 0.34 |
| Cl | 1.54 ± 0.10 | 3.37 ± 0.19 |
| Bi | 1.09 ± 0.26 | 2.56 ± 0.49 |

## Ionic conductivity

If the ions moved independently with their nominal charges, σ would be Σ N q² D / (V kT), which is 16.02 S/cm when q is in e, D in Å²/ps, V in Å³ and kT in eV. At 560 K that is 16.02 × (40 × 3² × 0.1213 + 168 × 1² × 0.1541 + 16 × 3² × 0.1092)/(8648 × 0.0483) = 3.27 S/cm. Ions that are bound in a complex move together and carry less. So the second value uses the growth of the squared total dipole, Σ q r, between 1 and 3 ps, in the place of 6 t Σ N q² D. Its error is from five blocks.

| T (K) | Independent (S/cm) | Dipole's growth over 6 t V (e²/Å ps) | Together (S/cm) |
| --- | --- | --- | --- |
| 560 | 3.27 ± 0.26 | 4.48e-4 ± 2.24e-4 | 0.15 ± 0.07 |
| 640 | 6.29 ± 0.44 | 5.83e-4 ± 1.59e-4 | 0.17 ± 0.05 |

## Viscosity

The viscosity is V/kT times the integral of a shear stress's correlation with itself. Five independent shear stresses were followed, each in two halves of the run, and the error is the standard error of those ten. The table has the integral in mPa s against its upper limit.

| Limit (ps) | 560 K | 640 K |
| --- | --- | --- |
| 0.2 | 0.37 ± 0.02 | 0.24 ± 0.02 |
| 0.4 | 0.50 ± 0.04 | 0.32 ± 0.03 |
| 0.6 | 0.55 ± 0.04 | 0.32 ± 0.03 |
| 0.8 | 0.61 ± 0.05 | 0.37 ± 0.04 |
| 1.0 | 0.64 ± 0.05 | 0.37 ± 0.05 |
| 1.2 | 0.61 ± 0.06 | 0.39 ± 0.06 |
| 1.4 | 0.60 ± 0.07 | 0.39 ± 0.07 |
| 1.6 | 0.60 ± 0.07 | 0.39 ± 0.07 |
| 1.8 | 0.55 ± 0.08 | 0.42 ± 0.08 |
| 2.0 | 0.49 ± 0.09 | 0.41 ± 0.09 |
| 2.2 | 0.47 ± 0.09 | 0.39 ± 0.10 |
| 2.4 | 0.42 ± 0.10 | 0.41 ± 0.10 |
| 2.6 | 0.40 ± 0.11 | 0.37 ± 0.12 |
| 2.8 | 0.38 ± 0.12 | 0.35 ± 0.13 |
| 3.0 | 0.37 ± 0.12 | 0.36 ± 0.14 |
| 3.2 | 0.37 ± 0.12 | 0.34 ± 0.16 |
| 3.4 | 0.38 ± 0.12 | 0.35 ± 0.17 |
| 3.6 | 0.41 ± 0.12 | 0.35 ± 0.17 |
| 3.8 | 0.41 ± 0.12 | 0.36 ± 0.18 |
| 4.0 | 0.44 ± 0.14 | 0.35 ± 0.19 |

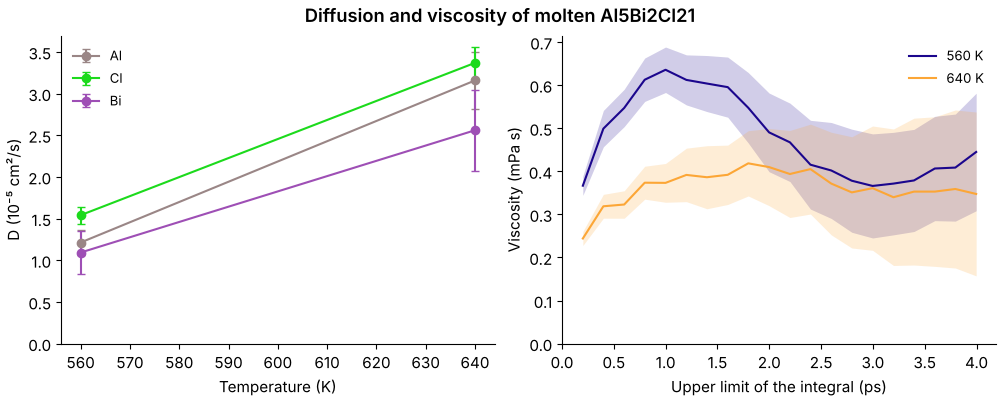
Each element's diffusion coefficient in molten Al5Bi2Cl21 against temperature (left), and the Green–Kubo integral of its shear stress with its standard error (right). Its noise grows with the limit, so a viscosity is read from the first stretch that rises by under 15%, if there is one, and leaves out any later drift.

Noise grows with the limit, so the value taken is the mean over the first stretch, from 0.6, 1, 1.4 or 2 ps to twice that, in which the integral rises by under 15%. Half that stretch's change is added to its error in quadrature. Failing such a stretch the last is used, and gives only a lower limit if the rise is larger than the error. At 560 K it is 0.60 ± 0.06 mPa s, from 0.6 to 1.2 ps. At 640 K it is 0.40 ± 0.07 mPa s, from 1 to 2 ps.
